# Local structure and the atoms' vibrations: Na3Li3In3Ga3Cu4C4, polymorph S1

The nominal charges in Na3Li3In3Ga3Cu4C4 are Na +1, Li +1, In +1, Ga +1, Cu +1 and C -4.

The phonons here are calculated in the learned interatomic potential that was used for the structure search.

Total scattering and X-ray absorption fine structure see distances between atoms, blurred by vibration. Neighbours tend to move together, so the blur is less than their separate motions would give. For two atoms joined by the unit vector d, the mean square relative displacement is σ² = d·U₁·d + d·U₂·d − 2⟨(d·u₁)(d·u₂)⟩, where U is an atom's own mean square displacement and the last term is summed over all the phonons with their phases.

## Polymorph S1

The phonons are the learned potential's, from a supercell of 2520 atoms and a mesh of 10×8×4 wave vectors. Distances are those of its static structure, with no thermal expansion.

### Near contacts

Each row is a set of contacts that symmetry makes equal, in the first shell of its two elements. Two elements are listed if their shortest distance is within 1.25 times the larger of their nearest-neighbour distances. A shell ends at the widest gap in their distances that begins within 1.35 times the shortest. σ² is in Å². The last column is the share of the two atoms' separate motion at 300 K that their moving together removes.

| Pair | Length (Å) | In the primitive cell | σ² at 20 K | σ² at 100 K | σ² at 200 K | σ² at 300 K | σ² at 450 K | σ² at 600 K | Correlation |
| --- | --- | --- | --- | --- | --- | --- | --- | --- | --- |
| Li–C | 2.081 | 1 | 0.0070 | 0.0071 | 0.0077 | 0.0089 | 0.0113 | 0.0141 | 68% |
| Li–C | 2.135 | 1 | 0.0086 | 0.0089 | 0.0102 | 0.0123 | 0.0163 | 0.0207 | 65% |
| Li–C | 2.162 | 1 | 0.0092 | 0.0094 | 0.0110 | 0.0136 | 0.0182 | 0.0233 | 63% |
| Li–C | 2.166 | 1 | 0.0084 | 0.0087 | 0.0100 | 0.0122 | 0.0162 | 0.0205 | 57% |
| Li–C | 2.192 | 1 | 0.0101 | 0.0106 | 0.0126 | 0.0157 | 0.0212 | 0.0271 | 75% |
| Li–C | 2.197 | 1 | 0.0095 | 0.0099 | 0.0117 | 0.0146 | 0.0197 | 0.0252 | 64% |
| Li–C | 2.205 | 1 | 0.0098 | 0.0101 | 0.0120 | 0.0150 | 0.0203 | 0.0260 | 60% |
| Li–C | 2.205 | 1 | 0.0106 | 0.0110 | 0.0132 | 0.0165 | 0.0224 | 0.0288 | 73% |
| Li–C | 2.208 | 1 | 0.0102 | 0.0108 | 0.0132 | 0.0167 | 0.0228 | 0.0293 | 66% |
| Li–C | 2.218 | 1 | 0.0101 | 0.0106 | 0.0130 | 0.0165 | 0.0225 | 0.0289 | 65% |
| Li–C | 2.218 | 1 | 0.0098 | 0.0102 | 0.0123 | 0.0154 | 0.0208 | 0.0267 | 58% |
| Li–C | 2.220 | 1 | 0.0107 | 0.0112 | 0.0137 | 0.0173 | 0.0237 | 0.0305 | 68% |
| Li–C | 2.228 | 1 | 0.0101 | 0.0106 | 0.0130 | 0.0165 | 0.0226 | 0.0290 | 59% |
| Li–C | 2.235 | 1 | 0.0099 | 0.0104 | 0.0126 | 0.0159 | 0.0216 | 0.0277 | 57% |
| Li–C | 2.246 | 1 | 0.0098 | 0.0101 | 0.0119 | 0.0148 | 0.0198 | 0.0253 | 51% |
| Li–C | 2.250 | 1 | 0.0107 | 0.0112 | 0.0137 | 0.0175 | 0.0239 | 0.0308 | 51% |
| Li–C | 2.253 | 1 | 0.0110 | 0.0117 | 0.0144 | 0.0183 | 0.0252 | 0.0324 | 63% |
| Li–C | 2.254 | 1 | 0.0106 | 0.0111 | 0.0135 | 0.0172 | 0.0236 | 0.0303 | 50% |
| Li–C | 2.257 | 1 | 0.0103 | 0.0111 | 0.0137 | 0.0176 | 0.0241 | 0.0311 | 44% |
| Li–C | 2.269 | 1 | 0.0106 | 0.0112 | 0.0136 | 0.0172 | 0.0235 | 0.0302 | 49% |
| Li–C | 2.270 | 1 | 0.0108 | 0.0116 | 0.0144 | 0.0185 | 0.0255 | 0.0329 | 45% |
| Li–C | 2.281 | 1 | 0.0106 | 0.0111 | 0.0133 | 0.0168 | 0.0228 | 0.0293 | 51% |
| Li–C | 2.333 | 1 | 0.0118 | 0.0128 | 0.0164 | 0.0214 | 0.0297 | 0.0385 | 44% |
| Li–C | 2.338 | 1 | 0.0117 | 0.0129 | 0.0167 | 0.0218 | 0.0303 | 0.0393 | 40% |
| Li–C | 2.343 | 1 | 0.0123 | 0.0135 | 0.0177 | 0.0233 | 0.0326 | 0.0424 | 52% |
| Li–C | 2.353 | 1 | 0.0119 | 0.0127 | 0.0160 | 0.0206 | 0.0285 | 0.0369 | 48% |
| Li–C | 2.355 | 1 | 0.0126 | 0.0137 | 0.0178 | 0.0233 | 0.0326 | 0.0423 | 51% |
| Li–C | 2.366 | 1 | 0.0132 | 0.0145 | 0.0192 | 0.0255 | 0.0358 | 0.0466 | 52% |
| Li–C | 2.378 | 1 | 0.0116 | 0.0124 | 0.0156 | 0.0202 | 0.0279 | 0.0360 | 48% |
| Li–C | 2.383 | 1 | 0.0125 | 0.0139 | 0.0184 | 0.0242 | 0.0340 | 0.0442 | 41% |
| Li–C | 2.400 | 1 | 0.0119 | 0.0131 | 0.0168 | 0.0219 | 0.0305 | 0.0396 | 38% |
| Li–C | 2.403 | 1 | 0.0123 | 0.0136 | 0.0178 | 0.0234 | 0.0327 | 0.0424 | 39% |
| Li–C | 2.453 | 1 | 0.0130 | 0.0153 | 0.0211 | 0.0283 | 0.0400 | 0.0522 | 33% |
| Li–C | 2.522 | 1 | 0.0133 | 0.0151 | 0.0205 | 0.0274 | 0.0387 | 0.0505 | 30% |
| Na–Li | 2.792 | 1 | 0.0100 | 0.0111 | 0.0146 | 0.0191 | 0.0268 | 0.0347 | 53% |
| Na–Li | 2.802 | 1 | 0.0108 | 0.0125 | 0.0172 | 0.0230 | 0.0325 | 0.0424 | 53% |
| Na–Li | 2.808 | 1 | 0.0111 | 0.0130 | 0.0182 | 0.0245 | 0.0348 | 0.0454 | 53% |
| Na–Li | 2.828 | 1 | 0.0111 | 0.0132 | 0.0185 | 0.0250 | 0.0355 | 0.0463 | 49% |
| Na–Li | 2.840 | 1 | 0.0105 | 0.0123 | 0.0170 | 0.0228 | 0.0322 | 0.0420 | 45% |
| Na–Li | 2.907 | 1 | 0.0114 | 0.0135 | 0.0190 | 0.0258 | 0.0367 | 0.0479 | 48% |
| Na–Li | 2.944 | 1 | 0.0119 | 0.0145 | 0.0209 | 0.0285 | 0.0408 | 0.0535 | 48% |
| Na–Li | 2.961 | 1 | 0.0108 | 0.0123 | 0.0168 | 0.0224 | 0.0316 | 0.0412 | 47% |
| Na–Li | 3.041 | 1 | 0.0112 | 0.0132 | 0.0185 | 0.0250 | 0.0356 | 0.0465 | 39% |
| Na–Li | 3.041 | 1 | 0.0107 | 0.0123 | 0.0167 | 0.0223 | 0.0315 | 0.0410 | 41% |
| Na–Li | 3.058 | 1 | 0.0110 | 0.0129 | 0.0178 | 0.0240 | 0.0340 | 0.0444 | 36% |
| Na–Li | 3.066 | 1 | 0.0122 | 0.0150 | 0.0220 | 0.0303 | 0.0434 | 0.0569 | 40% |
| Na–Li | 3.156 | 1 | 0.0128 | 0.0149 | 0.0214 | 0.0292 | 0.0418 | 0.0548 | 42% |
| Na–Li | 3.178 | 1 | 0.0109 | 0.0125 | 0.0172 | 0.0231 | 0.0327 | 0.0427 | 44% |
| Na–Li | 3.228 | 1 | 0.0110 | 0.0129 | 0.0181 | 0.0245 | 0.0347 | 0.0454 | 39% |
| Na–Li | 3.254 | 1 | 0.0123 | 0.0149 | 0.0216 | 0.0296 | 0.0424 | 0.0556 | 27% |
| Na–Li | 3.292 | 1 | 0.0134 | 0.0159 | 0.0232 | 0.0319 | 0.0459 | 0.0602 | 45% |
| Na–Li | 3.331 | 1 | 0.0119 | 0.0146 | 0.0212 | 0.0291 | 0.0417 | 0.0546 | 33% |
| Na–Li | 3.403 | 1 | 0.0159 | 0.0204 | 0.0316 | 0.0444 | 0.0646 | 0.0852 | 35% |
| Na–Li | 3.438 | 1 | 0.0126 | 0.0164 | 0.0249 | 0.0345 | 0.0498 | 0.0655 | 27% |
| Na–Li | 3.505 | 1 | 0.0145 | 0.0177 | 0.0266 | 0.0371 | 0.0536 | 0.0705 | 34% |
| Na–Li | 3.623 | 1 | 0.0117 | 0.0140 | 0.0201 | 0.0274 | 0.0391 | 0.0512 | 29% |
| Li–Cu | 2.692 | 1 | 0.0107 | 0.0128 | 0.0187 | 0.0257 | 0.0368 | 0.0483 | 59% |
| Li–Ga | 2.718 | 1 | 0.0097 | 0.0112 | 0.0155 | 0.0209 | 0.0297 | 0.0388 | 45% |
| Li–Ga | 2.738 | 1 | 0.0107 | 0.0120 | 0.0165 | 0.0223 | 0.0317 | 0.0414 | 57% |
| Li–In | 2.820 | 1 | 0.0079 | 0.0090 | 0.0121 | 0.0160 | 0.0225 | 0.0292 | 47% |
| Li–In | 2.895 | 1 | 0.0091 | 0.0105 | 0.0145 | 0.0195 | 0.0276 | 0.0361 | 42% |
| Li–In | 2.966 | 1 | 0.0092 | 0.0111 | 0.0158 | 0.0215 | 0.0307 | 0.0402 | 37% |
| Li–In | 2.986 | 1 | 0.0105 | 0.0124 | 0.0178 | 0.0243 | 0.0348 | 0.0457 | 42% |
| Li–In | 3.004 | 1 | 0.0111 | 0.0131 | 0.0189 | 0.0260 | 0.0374 | 0.0491 | 36% |
| Li–In | 3.052 | 1 | 0.0111 | 0.0142 | 0.0214 | 0.0298 | 0.0431 | 0.0566 | 23% |
| Li–In | 3.105 | 1 | 0.0120 | 0.0156 | 0.0241 | 0.0339 | 0.0492 | 0.0648 | 34% |
| Li–In | 3.128 | 1 | 0.0144 | 0.0191 | 0.0304 | 0.0432 | 0.0631 | 0.0833 | 35% |
| Li–In | 3.311 | 1 | 0.0142 | 0.0200 | 0.0323 | 0.0460 | 0.0673 | 0.0890 | 12% |
| Li–In | 3.346 | 1 | 0.0156 | 0.0233 | 0.0386 | 0.0555 | 0.0816 | 0.1080 | 4% |
| Li–In | 3.660 | 1 | 0.0190 | 0.0317 | 0.0553 | 0.0805 | 0.1190 | 0.1579 | 4% |
| C–C | 1.256 | 1 | 0.0015 | 0.0015 | 0.0015 | 0.0015 | 0.0015 | 0.0015 | 94% |
| C–C | 1.256 | 1 | 0.0015 | 0.0015 | 0.0015 | 0.0015 | 0.0015 | 0.0015 | 95% |
| C–C | 1.257 | 1 | 0.0015 | 0.0015 | 0.0015 | 0.0015 | 0.0015 | 0.0015 | 95% |
| C–C | 1.258 | 1 | 0.0015 | 0.0015 | 0.0015 | 0.0015 | 0.0015 | 0.0015 | 96% |
| C–C | 1.260 | 1 | 0.0015 | 0.0015 | 0.0015 | 0.0015 | 0.0015 | 0.0015 | 96% |
| C–C | 1.260 | 1 | 0.0015 | 0.0015 | 0.0015 | 0.0015 | 0.0015 | 0.0016 | 94% |
| Na–C | 2.505 | 1 | 0.0079 | 0.0088 | 0.0119 | 0.0159 | 0.0225 | 0.0293 | 61% |
| Na–C | 2.515 | 1 | 0.0077 | 0.0083 | 0.0108 | 0.0143 | 0.0201 | 0.0261 | 59% |
| Na–C | 2.598 | 1 | 0.0085 | 0.0095 | 0.0131 | 0.0178 | 0.0253 | 0.0330 | 51% |
| Na–C | 2.600 | 1 | 0.0084 | 0.0092 | 0.0124 | 0.0167 | 0.0237 | 0.0309 | 51% |
| Na–C | 2.611 | 1 | 0.0092 | 0.0105 | 0.0149 | 0.0204 | 0.0292 | 0.0383 | 49% |
| Na–C | 2.617 | 1 | 0.0077 | 0.0092 | 0.0137 | 0.0190 | 0.0274 | 0.0360 | 42% |
| Na–C | 2.631 | 1 | 0.0093 | 0.0107 | 0.0152 | 0.0208 | 0.0298 | 0.0391 | 50% |
| Na–C | 2.631 | 1 | 0.0092 | 0.0114 | 0.0175 | 0.0245 | 0.0356 | 0.0468 | 49% |
| Na–C | 2.636 | 1 | 0.0090 | 0.0111 | 0.0169 | 0.0236 | 0.0341 | 0.0449 | 45% |
| Na–C | 2.646 | 1 | 0.0101 | 0.0129 | 0.0199 | 0.0280 | 0.0407 | 0.0536 | 51% |
| Na–C | 2.664 | 1 | 0.0090 | 0.0103 | 0.0147 | 0.0201 | 0.0289 | 0.0379 | 40% |
| Na–C | 2.676 | 1 | 0.0096 | 0.0119 | 0.0185 | 0.0261 | 0.0379 | 0.0499 | 39% |
| Na–C | 2.677 | 1 | 0.0107 | 0.0129 | 0.0194 | 0.0272 | 0.0394 | 0.0518 | 49% |
| Na–C | 2.694 | 1 | 0.0101 | 0.0126 | 0.0195 | 0.0274 | 0.0399 | 0.0526 | 50% |
| Na–C | 2.701 | 1 | 0.0113 | 0.0137 | 0.0208 | 0.0292 | 0.0424 | 0.0559 | 45% |
| Na–C | 2.713 | 1 | 0.0108 | 0.0133 | 0.0203 | 0.0284 | 0.0413 | 0.0544 | 37% |
| Na–C | 2.714 | 1 | 0.0093 | 0.0109 | 0.0159 | 0.0219 | 0.0315 | 0.0413 | 41% |
| Na–C | 2.728 | 1 | 0.0101 | 0.0124 | 0.0187 | 0.0261 | 0.0378 | 0.0497 | 28% |
| Na–C | 2.731 | 1 | 0.0120 | 0.0172 | 0.0284 | 0.0408 | 0.0600 | 0.0793 | 33% |
| Na–C | 2.731 | 1 | 0.0091 | 0.0104 | 0.0149 | 0.0204 | 0.0292 | 0.0383 | 42% |
| Na–C | 2.732 | 1 | 0.0111 | 0.0141 | 0.0219 | 0.0308 | 0.0448 | 0.0591 | 35% |
| Na–C | 2.737 | 1 | 0.0105 | 0.0129 | 0.0196 | 0.0274 | 0.0398 | 0.0524 | 35% |
| Na–C | 2.745 | 1 | 0.0093 | 0.0112 | 0.0168 | 0.0235 | 0.0340 | 0.0447 | 33% |
| Na–C | 2.764 | 1 | 0.0115 | 0.0148 | 0.0233 | 0.0329 | 0.0480 | 0.0634 | 35% |
| Na–C | 2.776 | 1 | 0.0119 | 0.0158 | 0.0256 | 0.0366 | 0.0536 | 0.0708 | 37% |
| Na–C | 2.778 | 1 | 0.0133 | 0.0197 | 0.0334 | 0.0482 | 0.0710 | 0.0940 | 32% |
| Na–C | 2.786 | 1 | 0.0111 | 0.0143 | 0.0223 | 0.0315 | 0.0459 | 0.0605 | 28% |
| Na–C | 2.793 | 1 | 0.0105 | 0.0133 | 0.0209 | 0.0296 | 0.0431 | 0.0568 | 23% |
| Na–C | 2.805 | 1 | 0.0100 | 0.0118 | 0.0176 | 0.0244 | 0.0353 | 0.0464 | 34% |
| Na–C | 2.806 | 1 | 0.0124 | 0.0164 | 0.0264 | 0.0376 | 0.0551 | 0.0728 | 30% |
| Na–C | 2.832 | 1 | 0.0123 | 0.0180 | 0.0299 | 0.0430 | 0.0631 | 0.0836 | 9% |
| Na–C | 2.880 | 1 | 0.0152 | 0.0246 | 0.0430 | 0.0627 | 0.0927 | 0.1230 | 12% |
| Na–Ga | 2.995 | 1 | 0.0059 | 0.0078 | 0.0125 | 0.0178 | 0.0261 | 0.0345 | 49% |
| Na–Ga | 3.043 | 1 | 0.0065 | 0.0095 | 0.0159 | 0.0229 | 0.0336 | 0.0446 | 54% |
| Na–Ga | 3.125 | 1 | 0.0074 | 0.0107 | 0.0183 | 0.0265 | 0.0390 | 0.0518 | 49% |
| Na–Ga | 3.140 | 1 | 0.0061 | 0.0086 | 0.0141 | 0.0202 | 0.0297 | 0.0393 | 36% |
| Na–Ga | 3.183 | 1 | 0.0065 | 0.0089 | 0.0146 | 0.0210 | 0.0308 | 0.0408 | 33% |
| Na–Ga | 3.287 | 1 | 0.0092 | 0.0154 | 0.0275 | 0.0403 | 0.0598 | 0.0795 | 33% |
| Na–Ga | 3.348 | 1 | 0.0106 | 0.0198 | 0.0362 | 0.0534 | 0.0795 | 0.1056 | 29% |
| Na–Ga | 3.413 | 1 | 0.0081 | 0.0143 | 0.0254 | 0.0371 | 0.0550 | 0.0731 | 18% |
| Na–Ga | 3.413 | 1 | 0.0081 | 0.0141 | 0.0250 | 0.0366 | 0.0543 | 0.0721 | 30% |
| Na–Ga | 3.452 | 1 | 0.0115 | 0.0230 | 0.0427 | 0.0632 | 0.0941 | 0.1251 | 18% |
| Na–Ga | 3.469 | 1 | 0.0093 | 0.0172 | 0.0311 | 0.0456 | 0.0678 | 0.0901 | 12% |
| Na–Ga | 3.791 | 1 | 0.0093 | 0.0181 | 0.0330 | 0.0485 | 0.0722 | 0.0959 | −1% |
| Na–In | 3.146 | 1 | 0.0053 | 0.0070 | 0.0112 | 0.0159 | 0.0233 | 0.0307 | 45% |
| Na–In | 3.166 | 1 | 0.0057 | 0.0076 | 0.0123 | 0.0176 | 0.0258 | 0.0341 | 44% |
| Na–In | 3.274 | 1 | 0.0069 | 0.0104 | 0.0178 | 0.0259 | 0.0383 | 0.0508 | 36% |
| Na–In | 3.310 | 1 | 0.0077 | 0.0133 | 0.0237 | 0.0346 | 0.0514 | 0.0682 | 57% |
| Na–In | 3.312 | 1 | 0.0073 | 0.0116 | 0.0203 | 0.0295 | 0.0437 | 0.0580 | 48% |
| Na–In | 3.337 | 1 | 0.0069 | 0.0109 | 0.0189 | 0.0275 | 0.0406 | 0.0539 | 32% |
| Na–In | 3.349 | 1 | 0.0079 | 0.0131 | 0.0232 | 0.0339 | 0.0503 | 0.0668 | 46% |
| Na–In | 3.356 | 1 | 0.0078 | 0.0129 | 0.0228 | 0.0334 | 0.0495 | 0.0657 | 42% |
| Na–In | 3.358 | 1 | 0.0060 | 0.0090 | 0.0153 | 0.0221 | 0.0325 | 0.0431 | 28% |
| Na–In | 3.390 | 1 | 0.0081 | 0.0139 | 0.0248 | 0.0363 | 0.0538 | 0.0715 | 39% |
| Na–In | 3.405 | 1 | 0.0086 | 0.0149 | 0.0267 | 0.0392 | 0.0583 | 0.0774 | 22% |
| Na–In | 3.408 | 1 | 0.0087 | 0.0164 | 0.0297 | 0.0438 | 0.0651 | 0.0865 | 47% |
| Na–In | 3.463 | 1 | 0.0074 | 0.0125 | 0.0221 | 0.0322 | 0.0478 | 0.0635 | 24% |
| Na–In | 3.492 | 1 | 0.0077 | 0.0127 | 0.0225 | 0.0329 | 0.0488 | 0.0647 | 25% |
| Na–In | 3.504 | 1 | 0.0099 | 0.0209 | 0.0388 | 0.0574 | 0.0855 | 0.1138 | 31% |
| Na–In | 3.512 | 1 | 0.0077 | 0.0129 | 0.0228 | 0.0334 | 0.0495 | 0.0658 | 23% |
| Na–In | 3.523 | 1 | 0.0093 | 0.0184 | 0.0338 | 0.0498 | 0.0741 | 0.0985 | 35% |
| Cu–Cu | 2.446 | 1 | 0.0026 | 0.0032 | 0.0048 | 0.0067 | 0.0096 | 0.0127 | 66% |
| Cu–Cu | 2.456 | 1 | 0.0029 | 0.0036 | 0.0056 | 0.0079 | 0.0115 | 0.0151 | 88% |
| Cu–Cu | 2.464 | 1 | 0.0028 | 0.0035 | 0.0054 | 0.0076 | 0.0110 | 0.0145 | 68% |
| Cu–Cu | 2.477 | 1 | 0.0027 | 0.0034 | 0.0052 | 0.0073 | 0.0106 | 0.0140 | 59% |
| Cu–Cu | 2.483 | 1 | 0.0029 | 0.0036 | 0.0055 | 0.0077 | 0.0112 | 0.0148 | 62% |
| Cu–Cu | 2.504 | 1 | 0.0029 | 0.0037 | 0.0058 | 0.0081 | 0.0119 | 0.0157 | 57% |
| Cu–Cu | 2.530 | 1 | 0.0031 | 0.0042 | 0.0067 | 0.0095 | 0.0139 | 0.0184 | 61% |
| Cu–Cu | 2.536 | 1 | 0.0032 | 0.0045 | 0.0074 | 0.0107 | 0.0156 | 0.0207 | 56% |
| Cu–Cu | 2.539 | 1 | 0.0031 | 0.0042 | 0.0068 | 0.0096 | 0.0141 | 0.0187 | 56% |
| Cu–Cu | 2.550 | 1 | 0.0032 | 0.0044 | 0.0071 | 0.0102 | 0.0149 | 0.0198 | 51% |
| Cu–Cu | 2.550 | 1 | 0.0032 | 0.0043 | 0.0070 | 0.0100 | 0.0146 | 0.0193 | 58% |
| Cu–Cu | 2.550 | 1 | 0.0031 | 0.0041 | 0.0066 | 0.0093 | 0.0137 | 0.0181 | 52% |
| Cu–Cu | 2.551 | 1 | 0.0033 | 0.0046 | 0.0074 | 0.0106 | 0.0156 | 0.0206 | 60% |
| Cu–Cu | 2.570 | 1 | 0.0038 | 0.0063 | 0.0108 | 0.0158 | 0.0233 | 0.0309 | 76% |
| Cu–Cu | 2.571 | 1 | 0.0035 | 0.0048 | 0.0079 | 0.0113 | 0.0166 | 0.0220 | 67% |
| Cu–Cu | 2.572 | 1 | 0.0036 | 0.0052 | 0.0088 | 0.0127 | 0.0186 | 0.0247 | 63% |
| Cu–Cu | 2.600 | 1 | 0.0034 | 0.0050 | 0.0083 | 0.0119 | 0.0176 | 0.0232 | 56% |
| Cu–Cu | 2.608 | 1 | 0.0036 | 0.0054 | 0.0090 | 0.0130 | 0.0192 | 0.0254 | 45% |
| Cu–Cu | 2.609 | 1 | 0.0035 | 0.0049 | 0.0081 | 0.0117 | 0.0171 | 0.0227 | 49% |
| Cu–Cu | 2.609 | 1 | 0.0035 | 0.0050 | 0.0083 | 0.0120 | 0.0177 | 0.0234 | 51% |
| Cu–Cu | 2.617 | 1 | 0.0039 | 0.0058 | 0.0098 | 0.0142 | 0.0210 | 0.0278 | 69% |
| Cu–Cu | 2.633 | 1 | 0.0038 | 0.0057 | 0.0097 | 0.0140 | 0.0206 | 0.0273 | 53% |
| Cu–Cu | 2.648 | 1 | 0.0039 | 0.0062 | 0.0106 | 0.0154 | 0.0227 | 0.0302 | 37% |
| Cu–Cu | 2.657 | 1 | 0.0042 | 0.0069 | 0.0120 | 0.0175 | 0.0259 | 0.0344 | 50% |
| Cu–Cu | 2.666 | 1 | 0.0041 | 0.0068 | 0.0118 | 0.0172 | 0.0255 | 0.0338 | 38% |
| Cu–Cu | 2.718 | 1 | 0.0044 | 0.0077 | 0.0136 | 0.0199 | 0.0295 | 0.0392 | 30% |
| Cu–Cu | 2.750 | 1 | 0.0054 | 0.0107 | 0.0196 | 0.0289 | 0.0430 | 0.0572 | 36% |
| Cu–Cu | 2.839 | 1 | 0.0049 | 0.0090 | 0.0162 | 0.0239 | 0.0354 | 0.0471 | 16% |
| Cu–Cu | 2.923 | 1 | 0.0055 | 0.0115 | 0.0212 | 0.0313 | 0.0466 | 0.0619 | 3% |
| Cu–Cu | 3.112 | 1 | 0.0067 | 0.0158 | 0.0297 | 0.0441 | 0.0658 | 0.0876 | −12% |
| Cu–Cu | 3.139 | 1 | 0.0076 | 0.0213 | 0.0409 | 0.0609 | 0.0909 | 0.1211 | −27% |
| Ga–Cu | 2.400 | 1 | 0.0023 | 0.0027 | 0.0040 | 0.0055 | 0.0079 | 0.0104 | 72% |
| Ga–Cu | 2.416 | 1 | 0.0023 | 0.0028 | 0.0040 | 0.0056 | 0.0081 | 0.0106 | 65% |
| Ga–Cu | 2.426 | 1 | 0.0024 | 0.0029 | 0.0043 | 0.0060 | 0.0086 | 0.0114 | 62% |
| Ga–Cu | 2.430 | 1 | 0.0025 | 0.0030 | 0.0046 | 0.0064 | 0.0092 | 0.0121 | 65% |
| Ga–Cu | 2.438 | 1 | 0.0025 | 0.0031 | 0.0046 | 0.0064 | 0.0093 | 0.0122 | 62% |
| Ga–Cu | 2.454 | 1 | 0.0026 | 0.0031 | 0.0047 | 0.0066 | 0.0095 | 0.0126 | 67% |
| Ga–Cu | 2.477 | 1 | 0.0026 | 0.0032 | 0.0050 | 0.0070 | 0.0101 | 0.0133 | 57% |
| Ga–Cu | 2.492 | 1 | 0.0027 | 0.0035 | 0.0055 | 0.0078 | 0.0114 | 0.0151 | 58% |
| Ga–Cu | 2.494 | 1 | 0.0031 | 0.0045 | 0.0074 | 0.0106 | 0.0156 | 0.0207 | 73% |
| Ga–Cu | 2.498 | 1 | 0.0028 | 0.0036 | 0.0056 | 0.0080 | 0.0116 | 0.0154 | 58% |
| Ga–Cu | 2.499 | 1 | 0.0027 | 0.0034 | 0.0053 | 0.0075 | 0.0109 | 0.0143 | 59% |
| Ga–Cu | 2.500 | 1 | 0.0031 | 0.0043 | 0.0071 | 0.0101 | 0.0149 | 0.0197 | 78% |
| Ga–Cu | 2.501 | 1 | 0.0028 | 0.0037 | 0.0059 | 0.0084 | 0.0123 | 0.0162 | 63% |
| Ga–Cu | 2.501 | 1 | 0.0029 | 0.0038 | 0.0061 | 0.0087 | 0.0127 | 0.0168 | 58% |
| Ga–Cu | 2.504 | 1 | 0.0028 | 0.0037 | 0.0057 | 0.0081 | 0.0119 | 0.0157 | 67% |
| Ga–Cu | 2.507 | 1 | 0.0030 | 0.0038 | 0.0059 | 0.0084 | 0.0122 | 0.0162 | 68% |
| Ga–Cu | 2.523 | 1 | 0.0030 | 0.0038 | 0.0061 | 0.0086 | 0.0126 | 0.0167 | 63% |
| Ga–Cu | 2.526 | 1 | 0.0033 | 0.0047 | 0.0079 | 0.0113 | 0.0167 | 0.0221 | 74% |
| Ga–Cu | 2.532 | 1 | 0.0033 | 0.0048 | 0.0081 | 0.0117 | 0.0171 | 0.0227 | 68% |
| Ga–Cu | 2.552 | 1 | 0.0032 | 0.0047 | 0.0077 | 0.0111 | 0.0164 | 0.0217 | 62% |
| Ga–Cu | 2.557 | 1 | 0.0032 | 0.0044 | 0.0073 | 0.0104 | 0.0153 | 0.0202 | 61% |
| Ga–Cu | 2.562 | 1 | 0.0034 | 0.0048 | 0.0079 | 0.0114 | 0.0167 | 0.0221 | 63% |
| Ga–Cu | 2.575 | 1 | 0.0033 | 0.0048 | 0.0080 | 0.0115 | 0.0170 | 0.0225 | 52% |
| Ga–Cu | 2.587 | 1 | 0.0034 | 0.0049 | 0.0082 | 0.0119 | 0.0175 | 0.0231 | 48% |
| Ga–Cu | 2.601 | 1 | 0.0038 | 0.0056 | 0.0095 | 0.0138 | 0.0203 | 0.0269 | 65% |
| Ga–Cu | 2.610 | 1 | 0.0038 | 0.0056 | 0.0096 | 0.0139 | 0.0204 | 0.0271 | 60% |
| Ga–Cu | 2.636 | 1 | 0.0040 | 0.0062 | 0.0107 | 0.0155 | 0.0229 | 0.0304 | 59% |
| Ga–Cu | 2.639 | 1 | 0.0038 | 0.0057 | 0.0097 | 0.0141 | 0.0209 | 0.0277 | 52% |
| Ga–Cu | 2.645 | 1 | 0.0037 | 0.0059 | 0.0101 | 0.0147 | 0.0217 | 0.0288 | 43% |
| Ga–Cu | 2.671 | 1 | 0.0039 | 0.0062 | 0.0108 | 0.0157 | 0.0232 | 0.0308 | 54% |
| Ga–Cu | 2.682 | 1 | 0.0047 | 0.0085 | 0.0153 | 0.0224 | 0.0333 | 0.0442 | 47% |
| Ga–Cu | 2.692 | 1 | 0.0048 | 0.0092 | 0.0167 | 0.0245 | 0.0364 | 0.0484 | 34% |
| Ga–Cu | 2.700 | 1 | 0.0042 | 0.0069 | 0.0121 | 0.0177 | 0.0262 | 0.0347 | 60% |
| Ga–Cu | 2.721 | 1 | 0.0050 | 0.0107 | 0.0198 | 0.0292 | 0.0435 | 0.0579 | 39% |
| Ga–Cu | 2.778 | 1 | 0.0052 | 0.0110 | 0.0204 | 0.0301 | 0.0449 | 0.0597 | 44% |
| Ga–Cu | 2.805 | 1 | 0.0056 | 0.0123 | 0.0229 | 0.0339 | 0.0505 | 0.0671 | 13% |
| Ga–Cu | 2.836 | 1 | 0.0056 | 0.0132 | 0.0248 | 0.0367 | 0.0547 | 0.0727 | 8% |
| Ga–Cu | 2.858 | 1 | 0.0057 | 0.0124 | 0.0230 | 0.0340 | 0.0507 | 0.0675 | 19% |
| Ga–Cu | 2.868 | 1 | 0.0054 | 0.0114 | 0.0212 | 0.0313 | 0.0466 | 0.0619 | 19% |
| Ga–Cu | 2.960 | 1 | 0.0071 | 0.0187 | 0.0357 | 0.0531 | 0.0793 | 0.1056 | −9% |
| Ga–Cu | 2.988 | 1 | 0.0146 | 0.0541 | 0.1064 | 0.1591 | 0.2384 | 0.3177 | −28% |
| Ga–Cu | 3.036 | 1 | 0.0061 | 0.0135 | 0.0253 | 0.0374 | 0.0558 | 0.0742 | 9% |
| Ga–Cu | 3.107 | 1 | 0.0065 | 0.0157 | 0.0297 | 0.0440 | 0.0656 | 0.0874 | 1% |
| In–Cu | 2.652 | 1 | 0.0027 | 0.0041 | 0.0069 | 0.0100 | 0.0147 | 0.0194 | 74% |
| In–Cu | 2.675 | 1 | 0.0027 | 0.0037 | 0.0060 | 0.0086 | 0.0126 | 0.0167 | 70% |
| In–Cu | 2.703 | 1 | 0.0029 | 0.0043 | 0.0072 | 0.0105 | 0.0154 | 0.0205 | 70% |
| In–Cu | 2.708 | 1 | 0.0029 | 0.0041 | 0.0070 | 0.0100 | 0.0148 | 0.0196 | 65% |
| In–Cu | 2.724 | 1 | 0.0032 | 0.0053 | 0.0093 | 0.0136 | 0.0201 | 0.0266 | 67% |
| In–Cu | 2.732 | 1 | 0.0030 | 0.0047 | 0.0081 | 0.0117 | 0.0173 | 0.0230 | 58% |
| In–Cu | 2.761 | 1 | 0.0032 | 0.0048 | 0.0083 | 0.0121 | 0.0179 | 0.0237 | 57% |
| In–Cu | 2.777 | 1 | 0.0030 | 0.0045 | 0.0076 | 0.0110 | 0.0162 | 0.0214 | 57% |
| In–Cu | 2.785 | 1 | 0.0032 | 0.0048 | 0.0083 | 0.0121 | 0.0178 | 0.0237 | 54% |
| In–Cu | 2.791 | 1 | 0.0033 | 0.0053 | 0.0092 | 0.0134 | 0.0198 | 0.0262 | 50% |
| In–Cu | 2.800 | 1 | 0.0033 | 0.0052 | 0.0091 | 0.0133 | 0.0196 | 0.0261 | 50% |
| In–Cu | 2.801 | 1 | 0.0035 | 0.0059 | 0.0104 | 0.0152 | 0.0225 | 0.0299 | 54% |
| In–Cu | 2.813 | 1 | 0.0034 | 0.0056 | 0.0099 | 0.0144 | 0.0213 | 0.0283 | 46% |
| In–Cu | 2.820 | 1 | 0.0037 | 0.0062 | 0.0110 | 0.0162 | 0.0240 | 0.0318 | 54% |
| In–Cu | 2.838 | 1 | 0.0036 | 0.0060 | 0.0106 | 0.0155 | 0.0230 | 0.0305 | 53% |
| In–Cu | 2.841 | 1 | 0.0036 | 0.0060 | 0.0107 | 0.0157 | 0.0232 | 0.0309 | 45% |
| In–Cu | 2.844 | 1 | 0.0040 | 0.0083 | 0.0153 | 0.0226 | 0.0336 | 0.0446 | 43% |
| In–Cu | 2.855 | 1 | 0.0037 | 0.0062 | 0.0110 | 0.0160 | 0.0238 | 0.0316 | 53% |
| In–Cu | 2.856 | 1 | 0.0037 | 0.0066 | 0.0119 | 0.0175 | 0.0259 | 0.0344 | 41% |
| In–Cu | 2.879 | 1 | 0.0041 | 0.0076 | 0.0139 | 0.0204 | 0.0304 | 0.0404 | 39% |
| In–Cu | 2.904 | 1 | 0.0038 | 0.0068 | 0.0122 | 0.0179 | 0.0266 | 0.0353 | 38% |
| In–Cu | 2.907 | 1 | 0.0043 | 0.0082 | 0.0151 | 0.0222 | 0.0331 | 0.0440 | 34% |
| In–Cu | 2.923 | 1 | 0.0052 | 0.0127 | 0.0241 | 0.0357 | 0.0533 | 0.0709 | 42% |
| In–Cu | 2.938 | 1 | 0.0044 | 0.0089 | 0.0165 | 0.0243 | 0.0362 | 0.0482 | 31% |
| In–Cu | 2.939 | 1 | 0.0039 | 0.0074 | 0.0135 | 0.0199 | 0.0295 | 0.0392 | 33% |
| In–Cu | 2.957 | 1 | 0.0038 | 0.0067 | 0.0120 | 0.0176 | 0.0261 | 0.0347 | 40% |
| In–Cu | 2.959 | 1 | 0.0045 | 0.0090 | 0.0167 | 0.0247 | 0.0367 | 0.0488 | 25% |
| In–Cu | 2.977 | 1 | 0.0041 | 0.0072 | 0.0129 | 0.0190 | 0.0282 | 0.0375 | 51% |
| In–Cu | 3.067 | 1 | 0.0045 | 0.0097 | 0.0181 | 0.0267 | 0.0398 | 0.0530 | 10% |
| In–Cu | 3.203 | 1 | 0.0067 | 0.0179 | 0.0343 | 0.0510 | 0.0763 | 0.1016 | 10% |
| Ga–Ga | 2.576 | 1 | 0.0028 | 0.0036 | 0.0057 | 0.0082 | 0.0119 | 0.0157 | 73% |
| Ga–Ga | 2.615 | 1 | 0.0029 | 0.0037 | 0.0059 | 0.0084 | 0.0124 | 0.0163 | 74% |
| Ga–Ga | 2.624 | 1 | 0.0031 | 0.0042 | 0.0068 | 0.0098 | 0.0144 | 0.0190 | 72% |
| Ga–Ga | 2.699 | 1 | 0.0031 | 0.0044 | 0.0074 | 0.0106 | 0.0155 | 0.0206 | 64% |
| Ga–Ga | 2.760 | 1 | 0.0039 | 0.0064 | 0.0113 | 0.0165 | 0.0244 | 0.0324 | 53% |
| Ga–Ga | 2.848 | 1 | 0.0040 | 0.0069 | 0.0121 | 0.0177 | 0.0263 | 0.0349 | 51% |
| Ga–Ga | 3.029 | 1 | 0.0047 | 0.0101 | 0.0187 | 0.0275 | 0.0410 | 0.0545 | 23% |
| Ga–Ga | 3.123 | 1 | 0.0047 | 0.0092 | 0.0168 | 0.0247 | 0.0367 | 0.0488 | 30% |
| In–Ga | 2.774 | 1 | 0.0026 | 0.0036 | 0.0060 | 0.0086 | 0.0127 | 0.0168 | 71% |
| In–Ga | 2.786 | 1 | 0.0027 | 0.0039 | 0.0066 | 0.0096 | 0.0141 | 0.0187 | 67% |
| In–Ga | 2.804 | 1 | 0.0028 | 0.0039 | 0.0066 | 0.0094 | 0.0139 | 0.0184 | 68% |
| In–Ga | 2.837 | 1 | 0.0029 | 0.0044 | 0.0074 | 0.0108 | 0.0159 | 0.0211 | 63% |
| In–Ga | 2.858 | 1 | 0.0032 | 0.0051 | 0.0090 | 0.0131 | 0.0194 | 0.0258 | 61% |
| In–Ga | 2.862 | 1 | 0.0029 | 0.0045 | 0.0076 | 0.0111 | 0.0164 | 0.0217 | 60% |
| In–Ga | 2.903 | 1 | 0.0037 | 0.0074 | 0.0134 | 0.0198 | 0.0294 | 0.0391 | 71% |
| In–Ga | 2.924 | 1 | 0.0032 | 0.0054 | 0.0096 | 0.0141 | 0.0208 | 0.0277 | 57% |
| In–Ga | 2.935 | 1 | 0.0031 | 0.0052 | 0.0091 | 0.0132 | 0.0196 | 0.0260 | 55% |
| In–Ga | 2.952 | 1 | 0.0035 | 0.0060 | 0.0106 | 0.0156 | 0.0231 | 0.0306 | 49% |
| In–Ga | 2.959 | 1 | 0.0033 | 0.0055 | 0.0096 | 0.0141 | 0.0208 | 0.0277 | 61% |
| In–Ga | 2.974 | 1 | 0.0034 | 0.0058 | 0.0104 | 0.0152 | 0.0225 | 0.0298 | 53% |
| In–Ga | 2.990 | 1 | 0.0039 | 0.0074 | 0.0134 | 0.0197 | 0.0293 | 0.0390 | 47% |
| In–Ga | 2.993 | 1 | 0.0035 | 0.0059 | 0.0106 | 0.0155 | 0.0230 | 0.0305 | 48% |
| In–Ga | 3.077 | 1 | 0.0036 | 0.0065 | 0.0117 | 0.0172 | 0.0255 | 0.0339 | 46% |
| In–Ga | 3.096 | 1 | 0.0044 | 0.0095 | 0.0177 | 0.0262 | 0.0390 | 0.0519 | 27% |
| In–Ga | 3.097 | 1 | 0.0039 | 0.0075 | 0.0137 | 0.0202 | 0.0300 | 0.0399 | 32% |
| In–Ga | 3.159 | 1 | 0.0069 | 0.0199 | 0.0384 | 0.0572 | 0.0856 | 0.1140 | 39% |
| In–Ga | 3.163 | 1 | 0.0045 | 0.0096 | 0.0178 | 0.0263 | 0.0392 | 0.0521 | 24% |
| In–Ga | 3.186 | 1 | 0.0037 | 0.0071 | 0.0130 | 0.0191 | 0.0283 | 0.0376 | 32% |
| In–Ga | 3.194 | 1 | 0.0044 | 0.0088 | 0.0162 | 0.0240 | 0.0357 | 0.0474 | 37% |
| In–Ga | 3.225 | 1 | 0.0041 | 0.0085 | 0.0156 | 0.0231 | 0.0343 | 0.0457 | 23% |
| In–Ga | 3.362 | 1 | 0.0051 | 0.0123 | 0.0233 | 0.0346 | 0.0516 | 0.0687 | 7% |
| In–Ga | 3.375 | 1 | 0.0048 | 0.0111 | 0.0209 | 0.0310 | 0.0463 | 0.0616 | 11% |
| In–Ga | 3.515 | 1 | 0.0047 | 0.0104 | 0.0194 | 0.0288 | 0.0429 | 0.0571 | 29% |
| In–Ga | 3.517 | 1 | 0.0067 | 0.0176 | 0.0339 | 0.0505 | 0.0755 | 0.1006 | 12% |
| In–In | 2.876 | 1 | 0.0022 | 0.0031 | 0.0053 | 0.0077 | 0.0113 | 0.0150 | 76% |
| In–In | 2.945 | 1 | 0.0024 | 0.0037 | 0.0065 | 0.0094 | 0.0140 | 0.0185 | 67% |
| In–In | 2.966 | 1 | 0.0025 | 0.0041 | 0.0072 | 0.0105 | 0.0156 | 0.0207 | 62% |
| In–In | 3.021 | 1 | 0.0029 | 0.0050 | 0.0089 | 0.0131 | 0.0194 | 0.0258 | 64% |
| In–In | 3.040 | 1 | 0.0028 | 0.0047 | 0.0084 | 0.0124 | 0.0184 | 0.0244 | 60% |
| In–In | 3.056 | 1 | 0.0029 | 0.0051 | 0.0092 | 0.0136 | 0.0202 | 0.0268 | 54% |
| In–In | 3.083 | 1 | 0.0031 | 0.0059 | 0.0109 | 0.0161 | 0.0239 | 0.0318 | 49% |
| In–In | 3.156 | 1 | 0.0030 | 0.0055 | 0.0099 | 0.0146 | 0.0217 | 0.0288 | 49% |
| In–In | 3.181 | 1 | 0.0041 | 0.0098 | 0.0186 | 0.0276 | 0.0412 | 0.0549 | 44% |
| In–In | 3.201 | 1 | 0.0034 | 0.0070 | 0.0131 | 0.0194 | 0.0288 | 0.0384 | 37% |
| In–In | 3.282 | 1 | 0.0035 | 0.0073 | 0.0136 | 0.0201 | 0.0300 | 0.0399 | 31% |

Where a shell is narrow, a measurement sees its thermal σ² and the static variance of its lengths added together. By kind, and split at any gap of over 0.2 Å, these are:

| Pair | Contacts in the primitive cell | Mean length (Å) | Static variance (Å²) | Thermal σ² at 20 K (Å²) | At 300 K | Range of lengths (Å) | Range of σ² at 300 K |
| --- | --- | --- | --- | --- | --- | --- | --- |
| Li–C | 34 | 2.276 | 0.0090 | 0.0108 | 0.0184 | 2.081 to 2.522 | 0.0089 to 0.0283 |
| Na–Li | 22 | 3.113 | 0.0582 | 0.0118 | 0.0274 | 2.792 to 3.623 | 0.0191 to 0.0444 |
| Li–Cu | 1 | 2.692 | 0.0000 | 0.0107 | 0.0257 | 2.692 to 2.692 | 0.0257 to 0.0257 |
| Li–Ga | 2 | 2.728 | 0.0001 | 0.0102 | 0.0216 | 2.718 to 2.738 | 0.0209 to 0.0223 |
| Li–In from 2.82 Å | 10 | 3.061 | 0.0254 | 0.0115 | 0.0316 | 2.820 to 3.346 | 0.0160 to 0.0555 |
| Li–In from 3.66 Å | 1 | 3.660 | 0.0000 | 0.0190 | 0.0805 | 3.660 to 3.660 | 0.0805 to 0.0805 |
| C–C | 6 | 1.258 | 0.0000 | 0.0015 | 0.0015 | 1.256 to 1.260 | 0.0015 to 0.0015 |
| Na–C | 32 | 2.702 | 0.0074 | 0.0103 | 0.0280 | 2.505 to 2.880 | 0.0143 to 0.0627 |
| Na–Ga from 3.00 Å | 11 | 3.261 | 0.0265 | 0.0081 | 0.0350 | 2.995 to 3.469 | 0.0178 to 0.0632 |
| Na–Ga from 3.79 Å | 1 | 3.791 | 0.0000 | 0.0093 | 0.0485 | 3.791 to 3.791 | 0.0485 to 0.0485 |
| Na–In | 17 | 3.371 | 0.0116 | 0.0076 | 0.0333 | 3.146 to 3.523 | 0.0159 to 0.0574 |
| Cu–Cu | 31 | 2.628 | 0.0279 | 0.0038 | 0.0158 | 2.446 to 3.139 | 0.0067 to 0.0609 |
| Ga–Cu | 43 | 2.623 | 0.0310 | 0.0040 | 0.0198 | 2.400 to 3.107 | 0.0055 to 0.1591 |
| In–Cu | 30 | 2.848 | 0.0136 | 0.0037 | 0.0180 | 2.652 to 3.203 | 0.0086 to 0.0510 |
| Ga–Ga | 8 | 2.784 | 0.0355 | 0.0036 | 0.0154 | 2.576 to 3.123 | 0.0082 to 0.0275 |
| In–Ga | 26 | 3.058 | 0.0439 | 0.0039 | 0.0211 | 2.774 to 3.517 | 0.0086 to 0.0572 |
| In–In | 11 | 3.073 | 0.0136 | 0.0030 | 0.0149 | 2.876 to 3.282 | 0.0077 to 0.0276 |

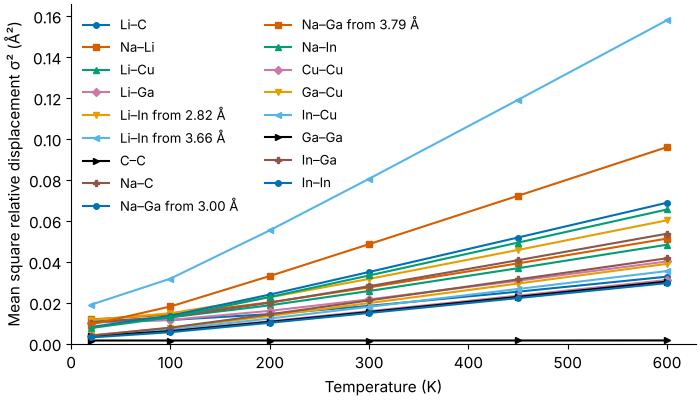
The mean σ² of each kind of near contact in S1. A stiff bond has a small value that rises slowly.

### Pair distribution

Every pair within 13.5 Å adds a Gaussian of variance σ² at its distance. With ρᵢⱼ(r) the pairs of two elements per Å and per atom, each counted from both of its atoms, ρ the atoms per Å³ and w an element's weight, G(r) = Σ wᵢ·wⱼ·ρᵢⱼ(r)/(⟨w⟩²·r) − 4πr·ρ. Here ρ = 1/16.919. For X-rays w is taken as the atomic number, and for neutrons it is the natural element's scattering length in pymatgen's table. That length is negative for Li, whose pairs with the other elements give negative peaks. At 300 K, in 1/Å²:

| r (Å) | X-rays | neutrons |
| --- | --- | --- |
| 1.20 | −0.85 | 0.18 |
| 1.30 | −0.89 | 0.69 |
| 1.40 | −1.04 | −1.04 |
| 1.50 | −1.11 | −1.11 |
| 1.60 | −1.19 | −1.19 |
| 1.70 | −1.26 | −1.26 |
| 1.80 | −1.34 | −1.34 |
| 1.90 | −1.41 | −1.45 |
| 2.00 | −1.47 | −1.66 |
| 2.10 | −1.52 | −2.00 |
| 2.20 | −1.53 | −2.22 |
| 2.30 | −0.99 | −1.44 |
| 2.40 | 1.34 | 1.82 |
| 2.50 | 3.65 | 4.97 |
| 2.60 | 4.07 | 4.97 |
| 2.70 | 4.13 | 3.51 |
| 2.80 | 4.45 | 2.22 |
| 2.90 | 4.28 | 1.18 |
| 3.00 | 3.35 | 0.29 |
| 3.10 | 2.07 | −0.40 |
| 3.20 | 0.89 | −0.84 |
| 3.30 | −0.01 | −1.00 |
| 3.40 | −0.65 | −0.89 |
| 3.50 | −1.08 | −0.71 |
| 3.60 | −1.33 | −0.64 |
| 3.70 | −1.42 | −0.66 |
| 3.80 | −1.37 | −0.65 |
| 3.90 | −1.20 | −0.51 |
| 4.00 | −0.81 | −0.15 |
| 4.10 | −0.24 | 0.31 |
| 4.20 | 0.30 | 0.63 |
| 4.30 | 0.82 | 0.82 |
| 4.40 | 1.47 | 1.08 |
| 4.50 | 2.23 | 1.46 |
| 4.60 | 2.94 | 1.83 |
| 4.70 | 3.39 | 1.99 |
| 4.80 | 3.40 | 1.94 |
| 4.90 | 2.99 | 1.67 |
| 5.00 | 2.22 | 1.10 |
| 5.10 | 1.34 | 0.36 |
| 5.20 | 0.63 | −0.30 |
| 5.30 | 0.17 | −0.81 |
| 5.40 | −0.09 | −1.15 |
| 5.50 | −0.24 | −1.34 |
| 5.60 | −0.41 | −1.48 |
| 5.70 | −0.67 | −1.62 |
| 5.80 | −0.94 | −1.73 |
| 5.90 | −1.07 | −1.71 |
| 6.00 | −0.86 | −1.40 |
| 6.10 | −0.22 | −0.65 |
| 6.20 | 0.76 | 0.48 |
| 6.30 | 1.56 | 1.36 |
| 6.40 | 1.73 | 1.49 |
| 6.50 | 1.52 | 1.13 |
| 6.60 | 1.39 | 0.81 |
| 6.70 | 1.46 | 0.71 |
| 6.80 | 1.59 | 0.72 |
| 6.90 | 1.55 | 0.69 |
| 7.00 | 1.33 | 0.54 |
| 7.10 | 1.11 | 0.33 |
| 7.20 | 0.94 | 0.12 |
| 7.30 | 0.72 | −0.06 |
| 7.40 | 0.39 | −0.22 |
| 7.50 | −0.03 | −0.43 |
| 7.60 | −0.48 | −0.70 |
| 7.70 | −0.79 | −0.89 |
| 7.80 | −0.93 | −0.94 |
| 7.90 | −0.95 | −0.90 |
| 8.00 | −0.85 | −0.77 |

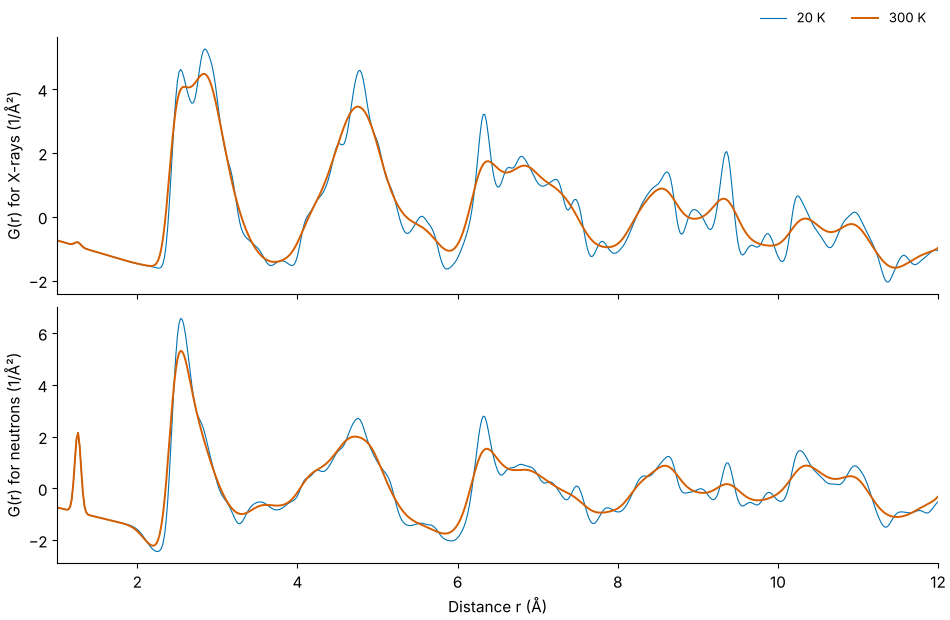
The reduced pair distribution function of S1 at 20 and 300 K, weighted for X-rays and for neutrons. The peaks' widths come from harmonic vibration alone, with no instrument's blur.

### Kinetic energies and isotopes

An atom's kinetic energy K is half of its share of every mode's energy, and its mean force constant is its mass times its mean square angular frequency. K exceeds the classical 3kT/2 by an amount that, when hot, goes as the force constant over the mass, so among one element's sites the stiffest draws the heavy isotopes most. Modes too soft to count elsewhere are given their classical energy here. For a nominal isotope one unit heavier than the element's mean mass m, whether or not it has one, ln β = (K/kT − 3/2)/(m + 1), to first order in the mass. For the first site below at 300 K that is (47.727/25.852 − 1.5)/(6.94 + 1) = 43.60×10⁻³. Between two phases at equilibrium the difference of their 1000 ln β is the vibrational part of the fractionation, per thousand. In the heaviest elements the nucleus's size matters more.

| Element | Atoms | Nearest neighbour (Å) | K at 20 K (meV) | K at 300 K | K at 600 K | Force constant (N/m) | 1000 ln β at 300 K | At 600 K |
| --- | --- | --- | --- | --- | --- | --- | --- | --- |
| Li | 1 | 2.220 | 32.123 | 47.727 | 82.212 | 52 | 43.60 | 11.34 |
| Li | 1 | 2.081 | 27.403 | 46.050 | 81.366 | 43 | 35.43 | 9.28 |
| Li | 1 | 2.135 | 24.418 | 44.795 | 80.693 | 35 | 29.31 | 7.64 |
| Li | 1 | 2.205 | 33.437 | 48.429 | 82.592 | 56 | 47.02 | 12.27 |
| Li | 1 | 2.192 | 32.833 | 48.197 | 82.470 | 55 | 45.89 | 11.97 |
| Li | 1 | 2.205 | 32.698 | 48.098 | 82.417 | 54 | 45.41 | 11.84 |
| Li | 1 | 2.162 | 28.072 | 46.013 | 81.315 | 42 | 35.25 | 9.16 |
| Li | 1 | 2.197 | 33.125 | 48.283 | 82.514 | 55 | 46.31 | 12.08 |
| Li | 1 | 2.166 | 29.760 | 47.052 | 81.885 | 48 | 40.31 | 10.54 |
| C | 1 | 1.257 | 47.695 | 65.495 | 96.485 | 457 | 79.43 | 28.14 |
| C | 1 | 1.257 | 45.272 | 64.747 | 96.189 | 453 | 77.21 | 27.70 |
| C | 1 | 1.256 | 49.326 | 66.045 | 96.833 | 465 | 81.06 | 28.65 |
| C | 1 | 1.256 | 48.143 | 65.558 | 96.550 | 459 | 79.62 | 28.23 |
| C | 1 | 1.260 | 46.268 | 64.615 | 95.938 | 444 | 76.81 | 27.32 |
| C | 1 | 1.260 | 46.040 | 64.541 | 95.905 | 443 | 76.59 | 27.28 |
| C | 1 | 1.256 | 49.896 | 66.365 | 97.011 | 469 | 82.02 | 28.92 |
| C | 1 | 1.256 | 48.654 | 65.795 | 96.699 | 462 | 80.32 | 28.46 |
| C | 1 | 1.258 | 47.432 | 65.152 | 96.298 | 453 | 78.41 | 27.86 |
| C | 1 | 1.258 | 47.919 | 65.409 | 96.459 | 456 | 79.17 | 28.10 |
| C | 1 | 1.260 | 49.814 | 66.094 | 96.741 | 460 | 81.21 | 28.52 |
| C | 1 | 1.260 | 48.737 | 65.419 | 96.302 | 450 | 79.20 | 27.87 |
| Na | 1 | 2.505 | 12.563 | 40.293 | 78.321 | 28 | 2.44 | 0.62 |
| Na | 1 | 2.646 | 12.582 | 40.391 | 78.373 | 30 | 2.60 | 0.66 |
| Na | 1 | 2.600 | 14.863 | 40.861 | 78.610 | 39 | 3.36 | 0.85 |
| Na | 1 | 2.515 | 14.059 | 40.753 | 78.558 | 37 | 3.19 | 0.81 |
| Na | 1 | 2.617 | 14.344 | 40.752 | 78.557 | 37 | 3.18 | 0.81 |
| Na | 1 | 2.713 | 10.716 | 39.856 | 78.098 | 20 | 1.74 | 0.44 |
| Na | 1 | 2.631 | 12.341 | 40.317 | 78.336 | 29 | 2.48 | 0.63 |
| Na | 1 | 2.598 | 14.321 | 40.734 | 78.546 | 36 | 3.15 | 0.80 |
| Na | 1 | 2.611 | 11.497 | 40.019 | 78.181 | 23 | 2.00 | 0.50 |
| Cu | 1 | 2.400 | 13.174 | 40.533 | 78.444 | 90 | 1.05 | 0.27 |
| Cu | 1 | 2.504 | 13.296 | 40.464 | 78.407 | 86 | 1.01 | 0.25 |
| Cu | 1 | 2.499 | 14.579 | 40.780 | 78.568 | 102 | 1.20 | 0.30 |
| Cu | 1 | 2.454 | 12.642 | 40.331 | 78.340 | 79 | 0.93 | 0.23 |
| Cu | 1 | 2.426 | 13.555 | 40.660 | 78.509 | 96 | 1.13 | 0.29 |
| Cu | 1 | 2.430 | 14.437 | 40.819 | 78.589 | 104 | 1.22 | 0.31 |
| Cu | 1 | 2.456 | 11.054 | 40.077 | 78.212 | 66 | 0.78 | 0.20 |
| Cu | 1 | 2.446 | 13.233 | 40.494 | 78.423 | 88 | 1.03 | 0.26 |
| Cu | 1 | 2.416 | 14.822 | 40.983 | 78.673 | 113 | 1.32 | 0.33 |
| Cu | 1 | 2.438 | 13.044 | 40.439 | 78.395 | 85 | 1.00 | 0.25 |
| Cu | 1 | 2.523 | 11.914 | 40.197 | 78.271 | 72 | 0.85 | 0.21 |
| Cu | 1 | 2.504 | 13.574 | 40.569 | 78.460 | 91 | 1.07 | 0.27 |
| Ga | 1 | 2.526 | 11.256 | 40.087 | 78.216 | 73 | 0.72 | 0.18 |
| Ga | 1 | 2.532 | 10.395 | 39.962 | 78.154 | 66 | 0.65 | 0.16 |
| Ga | 1 | 2.523 | 12.119 | 40.207 | 78.276 | 80 | 0.78 | 0.20 |
| Ga | 1 | 2.400 | 15.198 | 41.056 | 78.710 | 128 | 1.25 | 0.32 |
| Ga | 1 | 2.416 | 15.163 | 41.089 | 78.728 | 130 | 1.26 | 0.32 |
| Ga | 1 | 2.557 | 11.010 | 39.954 | 78.148 | 66 | 0.64 | 0.16 |
| Ga | 1 | 2.624 | 10.014 | 39.799 | 78.070 | 57 | 0.56 | 0.14 |
| Ga | 1 | 2.500 | 11.816 | 40.201 | 78.274 | 80 | 0.78 | 0.20 |
| Ga | 1 | 2.430 | 13.385 | 40.585 | 78.470 | 101 | 0.99 | 0.25 |
| In | 1 | 2.652 | 9.081 | 39.627 | 77.983 | 78 | 0.28 | 0.07 |
| In | 1 | 2.791 | 9.036 | 39.584 | 77.961 | 74 | 0.27 | 0.07 |
| In | 1 | 2.708 | 8.752 | 39.531 | 77.935 | 69 | 0.25 | 0.06 |
| In | 1 | 2.774 | 7.696 | 39.422 | 77.880 | 59 | 0.22 | 0.05 |
| In | 1 | 2.761 | 9.028 | 39.584 | 77.961 | 74 | 0.27 | 0.07 |
| In | 1 | 2.838 | 8.574 | 39.471 | 77.904 | 63 | 0.23 | 0.06 |
| In | 1 | 2.801 | 8.966 | 39.585 | 77.962 | 74 | 0.27 | 0.07 |
| In | 1 | 2.786 | 7.854 | 39.422 | 77.880 | 59 | 0.22 | 0.05 |
| In | 1 | 2.675 | 9.136 | 39.623 | 77.981 | 78 | 0.28 | 0.07 |

## Limits

As a test, six supercells were drawn from the harmonic phonons' own distribution of displacements, with zero-point motion. This is the rms force that the harmonic constants miss in them, as a share of the whole, at the first of 100, 300 and 600 K where it passes 40%. The test's supercell is smaller than the phonons', and has harmonic constants of its own. A large share need not shift an element's mean frequency much.

| T (K) | All atoms of S1 | Li | C | Na | Cu | Ga | In |
| --- | --- | --- | --- | --- | --- | --- | --- |
| 100 | 48% | 30% | 49% | 25% | 29% | 30% | 24% |

The motion is harmonic, so the peaks are symmetric. These values have no error bar of their own. In S1 48% of the rms force at 100 K isn't harmonic, so its values at that temperature and above are rough. No separate long-range electric term is added to the phonons, so the splitting of longitudinal from transverse optical modes is missing at Γ and rough near it. The Na–C shell has no clear end, as the next distance after 2.880 Å is 3.042 Å. The Cu–Cu shell has no clear end, as the next distance after 3.139 Å is 3.368 Å. The In–Ga shell has no clear end, as the next distance after 3.517 Å is 3.729 Å. Neutrons are strongly absorbed by natural In, and that absorption is left out.
